# Thermoelectric transport: Bi3SbW3I32, polymorph S8

The bands are VASP's, in r²SCAN, with a Hubbard U where the polymorph has one.

The nominal charges in Bi3SbW3I32 are Bi +3, Sb +5, W +6 and I -1.

## Thermoelectric transport in Bi3SbW3I32 (S8)

The values are those of state S8, which stands for the polymorph. The bands, and any rates of scattering, are those of the calculation of the carriers.

### From the bands alone

The Seebeck coefficient S is the mean entropy that a carrier takes with it, over its charge. It depends on how the time between collisions changes with energy, and not on its size, so with few carriers, all of one kind, the bands nearly settle it. Rigid bands are filled to each doping. Two simple models show how much it hangs on the scattering: one time for all carriers, and a rate in proportion to the density of states, as sound waves give. σ/τ is the conductivity for each second of that one time. A mean S is tr(σS)/tr σ, in which each direction counts by its conductivity, so off-diagonal terms can put it outside the three entries shown. The second model's rate can turn the sign of S, which is that model's doing and no prediction. Where heat excites about as many carriers as the doping gives, electrons and holes cancel in S, which then hangs on the gap and on the ratio of their times.

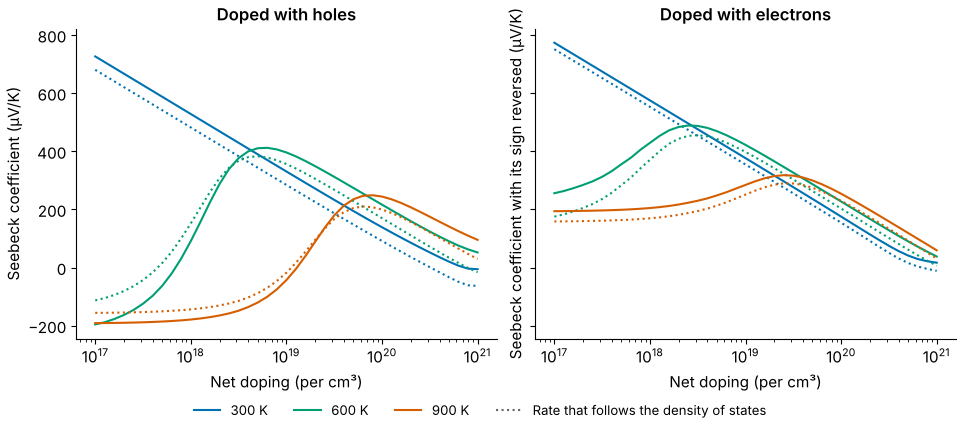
The Seebeck coefficient of Bi3SbW3I32 (S8) from its bands alone, for grains side by side. Solid lines give every carrier the same time between collisions, and dotted ones a rate of scattering in proportion to the density of states.

With holes, BoltzTraP2's sums give the following, with S in μV/K:

| T (K) | Net doping per cm³ | Fermi level into the band (eV) | S xx | S yy | S zz | Mean S | Mean S in the second model | σ/τ (S/(m s)) |
| --- | --- | --- | --- | --- | --- | --- | --- | --- |
| 300 | 10¹⁷ | −0.172 | +714 | +743 | +857 | +726 | +680 | 2.33×10¹⁵ |
| 300 | 3×10¹⁷ | −0.143 | +620 | +648 | +763 | +632 | +586 | 6.99×10¹⁵ |
| 300 | 10¹⁸ | −0.112 | +516 | +545 | +659 | +528 | +482 | 2.33×10¹⁶ |
| 300 | 3×10¹⁸ | −0.083 | +422 | +450 | +566 | +434 | +387 | 6.94×10¹⁶ |
| 300 | 10¹⁹ | −0.052 | +319 | +347 | +466 | +330 | +284 | 2.27×10¹⁷ |
| 300 | 3×10¹⁹ | −0.021 | +227 | +254 | +380 | +237 | +191 | 6.46×10¹⁷ |
| 300 | 10²⁰ | +0.016 | +136 | +155 | +299 | +139 | +91 | 1.80×10¹⁸ |
| 300 | 3×10²⁰ | +0.060 | +89 | +75 | +221 | +56 | +5 | 3.48×10¹⁸ |
| 300 | 10²¹ | +0.129 | +77 | −7 | +96 | −6 | −63 | 3.77×10¹⁸ |
| 600 | 10¹⁷ | −0.301 | −371 | −195 | +393 | −196 | −113 | 2.26×10¹⁶ |
| 600 | 3×10¹⁷ | −0.294 | −331 | −139 | +447 | −130 | −48 | 2.20×10¹⁶ |
| 600 | 10¹⁸ | −0.273 | −175 | +46 | +562 | +91 | +152 | 2.23×10¹⁶ |
| 600 | 3×10¹⁸ | −0.231 | +191 | +317 | +613 | +369 | +363 | 3.45×10¹⁶ |
| 600 | 10¹⁹ | −0.172 | +406 | +400 | +545 | +396 | +356 | 9.69×10¹⁶ |
| 600 | 3×10¹⁹ | −0.114 | +361 | +331 | +454 | +316 | +272 | 2.78×10¹⁷ |
| 600 | 10²⁰ | −0.049 | +269 | +232 | +350 | +216 | +170 | 8.44×10¹⁷ |
| 600 | 3×10²⁰ | +0.017 | +191 | +141 | +254 | +128 | +76 | 1.99×10¹⁸ |
| 600 | 10²¹ | +0.108 | +112 | +46 | +143 | +52 | −16 | 3.53×10¹⁸ |
| 900 | 10¹⁷ | −0.310 | −274 | −188 | +338 | −191 | −156 | 2.01×10¹⁷ |
| 900 | 3×10¹⁷ | −0.310 | −272 | −186 | +341 | −189 | −153 | 2.01×10¹⁷ |
| 900 | 10¹⁸ | −0.307 | −266 | −177 | +349 | −179 | −144 | 1.98×10¹⁷ |
| 900 | 3×10¹⁸ | −0.300 | −248 | −152 | +370 | −151 | −117 | 1.92×10¹⁷ |
| 900 | 10¹⁹ | −0.276 | −168 | −55 | +419 | −43 | −18 | 1.82×10¹⁷ |
| 900 | 3×10¹⁹ | −0.222 | +63 | +143 | +439 | +170 | +160 | 2.20×10¹⁷ |
| 900 | 10²⁰ | −0.134 | +263 | +241 | +371 | +244 | +200 | 5.12×10¹⁷ |
| 900 | 3×10²⁰ | −0.043 | +229 | +180 | +279 | +179 | +125 | 1.29×10¹⁸ |
| 900 | 10²¹ | +0.073 | +141 | +86 | +173 | +95 | +29 | 2.87×10¹⁸ |

With four different tenths of the k-points left out of the fit, the mean S at 300 K and 10¹⁹ holes per cm³ is +330.7, +330.0, +330.9 and +330.5.

With electrons, BoltzTraP2's sums give the following, with S in μV/K:

| T (K) | Net doping per cm³ | Fermi level into the band (eV) | S xx | S yy | S zz | Mean S | Mean S in the second model | σ/τ (S/(m s)) |
| --- | --- | --- | --- | --- | --- | --- | --- | --- |
| 300 | 10¹⁷ | −0.181 | −772 | −775 | −745 | −773 | −751 | 3.03×10¹⁵ |
| 300 | 3×10¹⁷ | −0.152 | −677 | −680 | −650 | −679 | −656 | 9.09×10¹⁵ |
| 300 | 10¹⁸ | −0.121 | −573 | −577 | −546 | −575 | −553 | 3.03×10¹⁶ |
| 300 | 3×10¹⁸ | −0.092 | −479 | −482 | −452 | −480 | −458 | 9.08×10¹⁶ |
| 300 | 10¹⁹ | −0.061 | −375 | −378 | −349 | −376 | −354 | 3.02×10¹⁷ |
| 300 | 3×10¹⁹ | −0.030 | −279 | −283 | −258 | −281 | −260 | 8.94×10¹⁷ |
| 300 | 10²⁰ | +0.007 | −173 | −177 | −164 | −175 | −154 | 2.84×10¹⁸ |
| 300 | 3×10²⁰ | +0.054 | −77 | −81 | −93 | −79 | −55 | 6.97×10¹⁸ |
| 300 | 10²¹ | +0.145 | −23 | −11 | −5 | −17 | +11 | 1.10×10¹⁹ |
| 600 | 10¹⁷ | −0.302 | −404 | −248 | +332 | −256 | −175 | 2.37×10¹⁶ |
| 600 | 3×10¹⁷ | −0.295 | −432 | −296 | +264 | −308 | −231 | 2.51×10¹⁶ |
| 600 | 10¹⁸ | −0.274 | −491 | −414 | +17 | −429 | −370 | 3.25×10¹⁶ |
| 600 | 3×10¹⁸ | −0.232 | −501 | −482 | −337 | −488 | −455 | 6.49×10¹⁶ |
| 600 | 10¹⁹ | −0.172 | −423 | −421 | −405 | −422 | −398 | 1.98×10¹⁷ |
| 600 | 3×10¹⁹ | −0.114 | −331 | −330 | −330 | −331 | −307 | 5.82×10¹⁷ |
| 600 | 10²⁰ | −0.047 | −227 | −226 | −231 | −227 | −203 | 1.84×10¹⁸ |
| 600 | 3×10²⁰ | +0.023 | −134 | −131 | −141 | −133 | −106 | 4.73×10¹⁸ |
| 600 | 10²¹ | +0.131 | −44 | −33 | −53 | −38 | −6 | 9.40×10¹⁸ |
| 900 | 10¹⁷ | −0.298 | −276 | −191 | +336 | −194 | −158 | 2.02×10¹⁷ |
| 900 | 3×10¹⁷ | −0.297 | −277 | −193 | +333 | −196 | −161 | 2.03×10¹⁷ |
| 900 | 10¹⁸ | −0.295 | −282 | −201 | +325 | −205 | −169 | 2.06×10¹⁷ |
| 900 | 3×10¹⁸ | −0.288 | −297 | −223 | +297 | −228 | −193 | 2.16×10¹⁷ |
| 900 | 10¹⁹ | −0.264 | −327 | −277 | +183 | −284 | −251 | 2.62×10¹⁷ |
| 900 | 3×10¹⁹ | −0.210 | −330 | −313 | −90 | −317 | −290 | 4.59×10¹⁷ |
| 900 | 10²⁰ | −0.120 | −257 | −252 | −234 | −254 | −230 | 1.28×10¹⁸ |
| 900 | 3×10²⁰ | −0.025 | −166 | −161 | −178 | −163 | −138 | 3.37×10¹⁸ |
| 900 | 10²¹ | +0.106 | −63 | −55 | −93 | −59 | −31 | 7.45×10¹⁸ |

With four different tenths of the k-points left out of the fit, the mean S at 300 K and 10¹⁹ electrons per cm³ is −376.0, −375.4, −375.7 and −375.0.

### Limits

The error bar on a Seebeck coefficient from the bands alone is its largest change when a tenth of the k-points is left out of the fit. That covers the sampling alone, and not the functional or the model. Along [1 1 0] and [0 −1 2] the holes' mass is over 3, so their motion that way would be by hopping, and band transport's values along it aren't to be believed. Along [0 −1 2] the electrons' mass is over 3, so their motion that way would be by hopping, and band transport's values along it aren't to be believed. Spin–orbit coupling is left out of S8, though heavy elements make up much of a band edge in the run that relaxed the cell, so that side's mass is uncertain. No power factor is given. The least direct gap is under 0.5 eV in the r²SCAN+rVV10 run that relaxed the cell, so the lightest mass is probably too small. The bands are taken as rigid, and as they are at 0 K. Whether the crystal can be doped so far, or survives these temperatures, isn't decided here.
